# Inelastic neutron scattering: Cr2Se2O7, polymorph S7

The nominal charges in Cr2Se2O7 are Cr +3, Se +4 and O -2.

The phonons here are calculated in the learned interatomic potential that was used for the structure search.

A neutron that creates a phonon loses that phonon's energy, so the scattering at each momentum transfer Q maps the spectrum. For one mode of angular frequency ω and eigenvector e, the strength is |Σ b·exp(−Q·U·Q/2)·(Q·e)/√m|²·(n + 1)·ħ/(2ω). Σ runs over the primitive cell's N atoms, b is the natural element's coherent scattering length in pymatgen's table, U the atom's mean square displacement, m its mass and n the mode's occupation. The dynamical matrix is taken at Q with the atoms' positions in its phases, so e already holds the phase factor through which the atoms interfere. S(Q, E) is the sum of the strengths in an energy bin, averaged over the directions of Q, and divided by N and by the bin's width. Modes under 0.1 THz are left out.

## Polymorph S7

The phonons are the learned potential's, from a supercell of 2574 atoms. In each of 40 shells of Q, 0.25 1/Å thick, 100 vectors were drawn at random. The table gives S(Q, E) in thousandths of fm² per meV and atom, averaged over ranges of Q in 1/Å. Empty rows are skipped. Below the optical modes the scattering comes from few of the vectors, and is the least sure. Warming fills the low modes, but its thermal factor also weakens every one-phonon line, so the warm spectrum can lie under the cold one at high energies.

| Energy (meV) | 20 K, Q 0 to 2 | 20 K, Q 2 to 4 | 20 K, Q 4 to 6 | 20 K, Q 6 to 8 | 20 K, Q 8 to 10 | 300 K, Q 2 to 10 |
| --- | --- | --- | --- | --- | --- | --- |
| 0.0 to 2.6 | 0.4 | 4.8 | 10.4 | 24.4 | 20.4 | 97.1 |
| 2.6 to 5.2 | 2.3 | 24.0 | 65.7 | 112.5 | 148.8 | 272.8 |
| 5.2 to 7.8 | 3.7 | 29.2 | 89.5 | 160.1 | 210.5 | 269.9 |
| 7.8 to 10.4 | 2.3 | 22.8 | 65.5 | 115.8 | 143.7 | 176.4 |
| 10.4 to 13.0 | 3.0 | 25.0 | 77.7 | 129.7 | 194.4 | 184.7 |
| 13.0 to 15.6 | 4.1 | 25.8 | 84.2 | 142.1 | 221.8 | 175.0 |
| 15.6 to 18.2 | 2.5 | 19.1 | 55.1 | 91.5 | 144.6 | 99.4 |
| 18.2 to 20.8 | 2.1 | 17.0 | 44.0 | 78.5 | 116.3 | 73.9 |
| 20.8 to 23.4 | 1.6 | 14.1 | 38.4 | 68.1 | 97.5 | 60.8 |
| 23.4 to 26.0 | 0.7 | 7.4 | 18.7 | 33.5 | 48.2 | 29.5 |
| 26.0 to 28.6 | 1.0 | 11.0 | 26.6 | 48.2 | 67.0 | 38.0 |
| 28.6 to 31.2 | 1.3 | 11.9 | 29.3 | 56.3 | 75.4 | 41.3 |
| 31.2 to 33.8 | 1.0 | 9.8 | 22.0 | 40.8 | 56.6 | 29.8 |
| 33.8 to 36.4 | 0.8 | 6.4 | 15.2 | 28.0 | 41.7 | 20.5 |
| 36.4 to 39.0 | 0.6 | 5.3 | 11.9 | 21.7 | 30.8 | 15.4 |
| 39.0 to 41.6 | 1.1 | 7.0 | 16.5 | 29.8 | 46.6 | 19.0 |
| 41.6 to 44.2 | 0.8 | 5.0 | 12.8 | 22.7 | 32.0 | 14.0 |
| 44.2 to 46.8 | 0.4 | 3.5 | 8.8 | 16.8 | 24.5 | 10.3 |
| 46.8 to 49.4 | 0.5 | 4.1 | 9.9 | 17.7 | 26.5 | 11.6 |
| 49.4 to 52.0 | 1.2 | 9.4 | 22.7 | 41.3 | 60.9 | 27.1 |
| 52.0 to 54.6 | 0.9 | 6.4 | 17.2 | 27.6 | 43.2 | 21.5 |
| 54.6 to 57.2 | 0.8 | 5.2 | 14.3 | 24.1 | 36.3 | 19.0 |
| 57.2 to 59.8 | 1.1 | 7.7 | 21.6 | 38.2 | 63.9 | 30.8 |
| 59.8 to 62.4 | 0.3 | 3.9 | 11.7 | 18.1 | 25.6 | 13.0 |
| 62.4 to 65.0 | 1.6 | 9.9 | 25.8 | 44.3 | 68.4 | 29.5 |
| 65.0 to 67.6 | 2.0 | 10.2 | 27.9 | 47.1 | 73.1 | 30.1 |
| 67.6 to 70.1 | 0.8 | 5.2 | 13.3 | 23.5 | 36.1 | 14.3 |
| 70.1 to 72.7 | 0.5 | 3.6 | 9.0 | 15.6 | 23.0 | 9.2 |
| 72.7 to 75.3 | 0.4 | 3.3 | 7.9 | 13.7 | 21.6 | 8.1 |
| 75.3 to 77.9 | 0.4 | 1.8 | 5.1 | 8.5 | 13.6 | 6.1 |
| 77.9 to 80.5 | 0.4 | 2.4 | 5.9 | 11.5 | 18.6 | 8.1 |
| 80.5 to 83.1 | 0.7 | 3.3 | 9.7 | 18.3 | 27.5 | 12.6 |
| 83.1 to 85.7 | 0.3 | 1.5 | 3.5 | 7.4 | 10.2 | 5.0 |
| 96.1 to 98.7 | 0.3 | 2.6 | 4.9 | 11.1 | 14.4 | 6.0 |
| 98.7 to 101.3 | 0.6 | 4.2 | 8.7 | 17.2 | 23.4 | 9.7 |
| 101.3 to 103.9 | 0.3 | 2.1 | 4.1 | 7.1 | 12.4 | 4.7 |
| 103.9 to 106.5 | 0.1 | 0.7 | 1.7 | 3.1 | 3.9 | 1.7 |
| 106.5 to 109.1 | 0.0 | 0.3 | 0.7 | 1.0 | 2.1 | 0.7 |
| 109.1 to 111.7 | 0.3 | 1.0 | 2.4 | 5.1 | 7.0 | 2.8 |
| 111.7 to 114.3 | 0.9 | 3.9 | 9.6 | 18.8 | 26.5 | 10.4 |
| 114.3 to 116.9 | 0.6 | 2.7 | 5.8 | 12.1 | 16.9 | 6.6 |
| 116.9 to 119.5 | 0.0 | 0.3 | 0.7 | 1.3 | 2.1 | 0.8 |

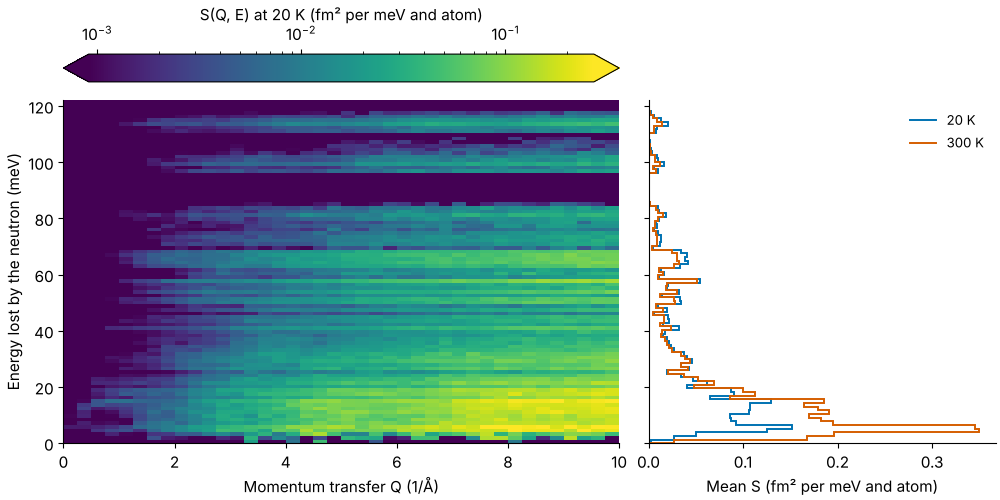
The coherent one-phonon scattering by a powder of S7 at 20 K (left, on a logarithmic scale), and its mean over Q from 2 to 10 1/Å at two temperatures (right). The speckle comes from sampling 100 vectors in each shell of Q.

These are the peaks of the mean spectrum at 20 K. A peak is a bin, 1.30 meV wide, that stands over three combined standard errors above the dip between it and any higher one. The search starts after the first bin that lies wholly above 0.1 THz, and at most the ten highest are listed.

| Energy (meV) | THz | S (fm² per meV and atom) | Standard error of S over ten batches of directions |
| --- | --- | --- | --- |
| 5.8 | 1.41 | 0.1518 | ±0.0035 |
| 14.9 | 3.61 | 0.1301 | ±0.0027 |
| 17.5 | 4.24 | 0.0902 | ±0.0026 |
| 21.4 | 5.18 | 0.0618 | ±0.0015 |
| 26.6 | 6.44 | 0.0424 | ±0.0011 |
| 29.2 | 7.07 | 0.0456 | ±0.0010 |
| 50.0 | 12.09 | 0.0341 | ±0.0006 |
| 53.9 | 13.04 | 0.0325 | ±0.0008 |
| 57.8 | 13.98 | 0.0545 | ±0.0007 |
| 64.3 | 15.55 | 0.0413 | ±0.0006 |

## Limits

As a test, six supercells were drawn from the harmonic phonons' own distribution of displacements, with zero-point motion. This is the rms force that the harmonic constants miss in them, as a share of the whole, at the first of 100, 300 and 600 K where it passes 40%. The test's supercell is smaller than the phonons', and has harmonic constants of its own. A large share need not shift an element's mean frequency much.

| T (K) | All atoms of S7 | O | Cr | Se |
| --- | --- | --- | --- | --- |
| 600 | 38% | 37% | 27% | 43% |

The bars cover the sampling alone. Incoherent scattering, absorption, scattering by several phonons and the modes' widths are left out, as is which Q and E an instrument can reach. For Se in S7 43% of the rms force isn't harmonic at 600 K, so that element's motion is rough from there. No separate long-range electric term is added to the phonons, so the splitting of longitudinal from transverse optical modes is missing at Γ and rough near it. The potential has no spins, and magnetic scattering is left out.
